# Permittivity and Born charges: Ca2Hf3Se8S24, polymorph S2

The nominal charges in Ca2Hf3Se8S24 are Ca +2, Hf +4, Se +4 and S -2.

## The electrons' response

A steady field polarises the electrons while the nuclei stay where they are. Density-functional perturbation theory gives that response, local fields included, here in r²SCAN in our DFT code, starting from a mesh of 3×3×2 k-points. The cell is the one that was relaxed for the vibrations, in r²SCAN+rVV10, and the axes are its Cartesian ones. The gap in this run is 1.42 eV.

It returned the following, as our script lays it out, with the sites numbered from 0 in the order S1, S2, S3, S4, S5, S6, S7, S8, S9, S10, S11, S12, S13, S14, S15, S16, S17, S18, S19, S20, S21, S22, S23, S24, Ca1, Ca2, Se1, Se2, Se3, Se4, Se5, Se6, Se7, Se8, Hf1, Hf2, Hf3.

```
  ε∞ (high-frequency dielectric tensor):
        5.676476     0.062774    -0.591247
        0.062774     5.916562     0.125956
       -0.591247     0.125956     5.821813
  Born effective charges Z* (e; rows j = field, columns β = displacement):
    site 0:
         -0.882962    -0.071267    -0.107789
          0.287132    -0.167827     0.043626
         -0.405285    -0.003137    -1.167031
    site 1:
         -0.268219    -0.035655     0.199622
         -0.397332    -0.778672    -0.031362
         -0.561135    -0.180526    -1.470422
    site 2:
         -0.955880     0.299957    -0.181479
          0.022663    -0.947422     0.130103
         -0.188008     0.099787    -0.577303
    site 3:
         -0.800591     0.223069    -0.091985
          0.387687    -1.431831    -0.316706
          0.094929    -0.358047    -0.937887
    site 4:
         -1.224655    -0.056000     0.414748
          0.118958    -1.338137     0.212140
          0.596919    -0.021554    -0.720620
    site 5:
         -0.562264     0.051768     0.456511
         -0.303232    -0.776795    -0.193321
          0.510067    -0.195542    -0.629928
    site 6:
         -1.251654    -0.240612     0.200417
          0.084651    -0.641597     0.220018
          0.291927     0.264838    -0.502614
    site 7:
         -0.639980    -0.284526     0.275036
         -0.380935    -0.746220     0.250963
          0.540124     0.111441    -1.037480
    site 8:
         -0.725167    -0.418924     0.343795
         -0.335185    -1.228342    -0.086255
          0.192249     0.110170    -0.897529
    site 9:
         -0.196085    -0.174852    -0.146540
         -0.507070    -0.233997     0.365710
          0.016941     0.210781    -0.409509
    site 10:
         -1.253550     0.174781    -0.237460
          0.304701     0.152584     0.214022
          0.264128    -0.164519    -1.029750
    site 11:
         -0.058684     0.201715     0.298842
          0.560582    -0.259028    -0.339668
          0.453357    -0.415701     1.229418
    site 12:
          0.068271     0.213708    -0.963653
          0.526743     0.624853    -0.247224
         -0.466590    -0.033446    -0.015417
    site 13:
         -0.108553    -0.043524     0.257816
         -0.215223    -0.428722     0.365540
          0.150807    -0.363191    -0.187839
    site 14:
         -2.619753    -0.533461     0.464447
         -0.702876    -2.144877     0.410760
          0.624948     0.737392    -2.190205
    site 15:
         -2.457083    -0.983252     0.155914
         -0.791994    -2.410949     0.347610
          0.225325     0.295824    -1.946360
    site 16:
          0.092782     0.572687     0.253162
          0.362062    -0.044934    -0.175108
          0.259784     0.075550    -0.118245
    site 17:
         -0.129316    -0.066042     0.114360
         -0.069963     0.337894     0.063887
         -0.089696     0.524476     0.178329
    site 18:
         -0.022019     0.164310     0.138913
          0.095220    -0.569594     0.014902
          0.023724    -0.135981     0.217479
    site 19:
         -0.882873    -0.453193     0.251460
         -0.373743    -0.247456     0.314995
          0.119176     0.419550    -1.002351
    site 20:
          0.079930    -0.002908    -0.498387
         -0.147235    -0.119602     0.198106
         -0.406285    -0.130949     0.050628
    site 21:
          0.063363     0.526035    -0.038530
          0.209671    -1.181998    -0.340490
          0.070251    -0.001407    -0.799493
    site 22:
         -0.586707     0.182804     0.235083
          0.299328    -0.818145    -0.409996
         -0.167596     0.321092    -1.554773
    site 23:
          0.256644    -0.226588    -0.362381
          0.026045     0.325972     0.035002
         -0.234148     0.371321    -0.067498
    site 24:
          3.007370     0.026752     0.549884
         -0.018646     1.960286    -0.505576
          0.541016    -0.117071     2.517149
    site 25:
          1.956412     0.032045    -0.021203
          0.290084     3.083035     0.843042
         -0.356312     0.429484     2.425306
    site 26:
          0.052071     0.297949    -0.339190
          0.381629    -0.029891    -0.579826
         -0.316402    -0.469535     0.743859
    site 27:
          0.026554    -0.070014     0.574054
         -0.210026     0.207077    -0.212445
          0.161294     0.224260     0.934806
    site 28:
          0.094182    -0.291641    -0.148944
         -0.121738    -0.120551    -0.162468
          0.067406    -0.077019    -0.421872
    site 29:
          0.297958    -0.508881     0.044983
         -0.249992     0.465747     0.017477
          0.166156    -0.070809    -0.346216
    site 30:
          0.031292     0.195837    -0.150483
          0.135298    -0.072596     0.125383
         -0.093180     0.054843    -0.284179
    site 31:
         -0.474974     0.246060     0.243141
          0.252422    -0.758746    -0.118929
          0.282997    -0.023963    -0.779505
    site 32:
          0.272353     0.024960    -0.095012
          0.300731     0.732933     0.277929
          0.464504     0.408215     0.033145
    site 33:
          0.506977    -1.064508    -0.556783
         -1.227359     1.606179     0.921064
         -0.703866     0.419084     0.276376
    site 34:
          2.729707     0.169425    -0.210530
         -0.653997     2.471716    -0.045836
         -0.332487    -0.078822     3.545432
    site 35:
          2.924034     0.229056    -0.142051
          0.513646     2.257568    -0.398282
          0.071228    -1.282825     3.366711
    site 36:
          3.641069     1.692930    -1.179786
          1.547294     3.272090    -1.208787
         -1.868268    -0.954063     3.575386
  Z* charge neutrality: 0.00314276 e pre-enforcement
  ε∞ is read to err by 0.004719, Z* by 0.004534 e
```

This build chooses its own k-points for the field. Its relative estimates, times the values, put the error of ε∞ at 0.00472 and that of the charges at 0.00453 e.

The principal values of the electronic permittivity ε∞ are 5.132, 5.932 and 6.351, with a mean of 5.805. Their square roots, 2.265, 2.436 and 2.520, are the refractive indices well below the gap and above the vibrations.

## Born charges

A Born charge Z*(αβ) is the dipole along α that appears for each Å that the atom moves along β, which is also the force along β in a field along α. The charges have to sum to zero over the cell. Our DFT code's raw ones missed that by 0.0031 e, which it took off itself. The printed tensors come to the following in e, for one atom of each site:

| Site | Atoms | Mean | Principal values of the symmetric part |
| --- | --- | --- | --- |
| S1 | 1 | -0.739 | -1.32 -0.74 -0.15 |
| S2 | 1 | -0.839 | -1.52 -0.82 -0.17 |
| S3 | 1 | -0.827 | -1.19 -0.80 -0.50 |
| S4 | 1 | -1.057 | -1.69 -0.87 -0.61 |
| S5 | 1 | -1.094 | -1.54 -1.35 -0.40 |
| S6 | 1 | -0.656 | -1.09 -0.83 -0.04 |
| S7 | 1 | -0.799 | -1.36 -0.75 -0.29 |
| S8 | 1 | -0.808 | -1.45 -0.68 -0.29 |
| S9 | 1 | -0.950 | -1.47 -0.97 -0.41 |
| S10 | 1 | -0.280 | -0.69 -0.38 0.23 |
| S11 | 1 | -0.710 | -1.29 -1.03 0.19 |
| S12 | 1 | 0.304 | -0.70 0.23 1.38 |
| S13 | 1 | 0.226 | -0.71 0.33 1.06 |
| S14 | 1 | -0.242 | -0.50 -0.31 0.08 |
| S15 | 1 | -2.318 | -3.51 -1.87 -1.58 |
| S16 | 1 | -2.271 | -3.41 -1.88 -1.52 |
| S17 | 1 | -0.023 | -0.55 -0.06 0.54 |
| S18 | 1 | 0.129 | -0.16 -0.02 0.57 |
| S19 | 1 | -0.125 | -0.61 -0.01 0.24 |
| S20 | 1 | -0.711 | -1.40 -0.76 0.02 |
| S21 | 1 | 0.004 | -0.39 -0.13 0.53 |
| S22 | 1 | -0.639 | -1.34 -0.75 0.16 |
| S23 | 1 | -0.987 | -1.56 -0.96 -0.44 |
| S24 | 1 | 0.172 | -0.27 0.20 0.58 |
| Ca1 | 1 | 2.495 | 1.77 2.34 3.38 |
| Ca2 | 1 | 2.488 | 1.75 2.25 3.47 |
| Se1 | 1 | 0.255 | -0.38 -0.04 1.19 |
| Se2 | 1 | 0.389 | -0.15 0.26 1.07 |
| Se3 | 1 | -0.149 | -0.49 -0.18 0.22 |
| Se4 | 1 | 0.139 | -0.36 0.01 0.78 |
| Se5 | 1 | -0.108 | -0.39 -0.09 0.16 |
| Se6 | 1 | -0.671 | -1.06 -0.70 -0.25 |
| Se7 | 1 | 0.346 | -0.14 0.23 0.95 |
| Se8 | 1 | 0.797 | -0.32 0.04 2.67 |
| Hf1 | 1 | 2.916 | 2.29 2.82 3.63 |
| Hf2 | 1 | 2.849 | 1.72 2.96 3.87 |
| Hf3 | 1 | 3.496 | 1.77 2.38 6.34 |

The mean Born charges are -0.64 on S (nominally -2), +2.49 on Ca (nominally +2), +0.12 on Se (nominally +4) and +3.09 on Hf (nominally +4). A Born charge differs from the ion's own charge because electrons shift along the bonds as their lengths change. The nominal charges are only those assumed for the formula, and needn't be the ions' own.

## The lattice's part

In a slow field the ions move too, along the modes that were calculated for the vibrations at Γ. A mode with the mass-weighted eigenvector e has the dipole p(α) = Σ Z*(αβ) e(β)/√m, summed over the atoms, and adds 4π(e²/4πε₀) p(α) p(β)/(V ω²) to the permittivity, where e²/4πε₀ = 14.400 eV Å.

For the mode that adds most, at 215 cm⁻¹ (A), |p|² is 0.23559 e²/amu, ω² is 0.16932 eV/Å²/amu and V is 929.10 Å³. So it adds 4π × 14.400 × 0.23559/(929.10 × 0.16932) = 0.271 to the trace, or 0.090 to the mean. All the real modes that carry a dipole follow.

| cm⁻¹ | Symmetry | Dipole p (e/√amu) | Δε xx | yy | zz | yz | xz | xy | Mean |
| --- | --- | --- | --- | --- | --- | --- | --- | --- | --- |
| 23.4 | A | 0.0150 -0.0035 0.0215 | 0.022 | 0.001 | 0.045 | -0.007 | 0.031 | -0.005 | 0.023 |
| 28.7 | A | -0.0010 0.0074 0.0095 | 0.000 | 0.003 | 0.006 | 0.004 | -0.001 | 0.000 | 0.003 |
| 34.6 | A | 0.0192 0.0527 -0.0298 | 0.016 | 0.123 | 0.039 | -0.069 | -0.025 | 0.045 | 0.059 |
| 38.9 | A | -0.0155 -0.0192 0.0028 | 0.008 | 0.013 | 0.000 | -0.002 | -0.002 | 0.010 | 0.007 |
| 42.7 | A | 0.0227 -0.0200 -0.0011 | 0.015 | 0.012 | 0.000 | 0.001 | -0.001 | -0.013 | 0.009 |
| 45.5 | A | -0.0424 -0.0057 0.0075 | 0.046 | 0.001 | 0.001 | -0.001 | -0.008 | 0.006 | 0.016 |
| 46.6 | A | -0.0090 -0.0412 0.0067 | 0.002 | 0.041 | 0.001 | -0.007 | -0.001 | 0.009 | 0.015 |
| 49.4 | A | -0.0291 0.0549 0.0520 | 0.018 | 0.065 | 0.059 | 0.062 | -0.033 | -0.035 | 0.047 |
| 53.1 | A | -0.0261 -0.0467 0.0365 | 0.013 | 0.041 | 0.025 | -0.032 | -0.018 | 0.023 | 0.026 |
| 54.6 | A | -0.0294 -0.0257 -0.0390 | 0.015 | 0.012 | 0.027 | 0.018 | 0.020 | 0.013 | 0.018 |
| 57.2 | A | 0.0245 -0.0247 -0.0208 | 0.010 | 0.010 | 0.007 | 0.008 | -0.008 | -0.010 | 0.009 |
| 58.7 | A | 0.0410 0.0652 -0.0098 | 0.026 | 0.065 | 0.001 | -0.010 | -0.006 | 0.041 | 0.031 |
| 61.9 | A | -0.0144 0.0375 -0.0008 | 0.003 | 0.019 | 0.000 | 0.000 | 0.000 | -0.007 | 0.007 |
| 66.0 | A | -0.0780 -0.0224 0.0025 | 0.074 | 0.006 | 0.000 | -0.001 | -0.002 | 0.021 | 0.027 |
| 69.4 | A | 0.0119 -0.0702 0.0070 | 0.002 | 0.054 | 0.001 | -0.005 | 0.001 | -0.009 | 0.019 |
| 70.8 | A | 0.0119 0.0098 0.0083 | 0.001 | 0.001 | 0.001 | 0.001 | 0.001 | 0.001 | 0.001 |
| 73.6 | A | -0.0565 -0.0305 -0.0022 | 0.031 | 0.009 | 0.000 | 0.001 | 0.001 | 0.017 | 0.013 |
| 74.5 | A | 0.0128 -0.0521 -0.0280 | 0.002 | 0.026 | 0.007 | 0.014 | -0.003 | -0.006 | 0.012 |
| 77.0 | A | -0.0064 -0.0029 0.0066 | 0.000 | 0.000 | 0.000 | 0.000 | 0.000 | 0.000 | 0.000 |
| 78.6 | A | -0.0485 0.0297 0.0003 | 0.020 | 0.008 | 0.000 | 0.000 | 0.000 | -0.012 | 0.009 |
| 82.1 | A | -0.0137 0.0752 0.0147 | 0.001 | 0.044 | 0.002 | 0.009 | -0.002 | -0.008 | 0.016 |
| 83.7 | A | 0.0040 -0.0678 -0.0604 | 0.000 | 0.035 | 0.028 | 0.031 | -0.002 | -0.002 | 0.021 |
| 84.4 | A | -0.0107 -0.0195 -0.0818 | 0.001 | 0.003 | 0.050 | 0.012 | 0.006 | 0.002 | 0.018 |
| 88.3 | A | -0.0798 0.0105 0.0619 | 0.043 | 0.001 | 0.026 | 0.004 | -0.034 | -0.006 | 0.023 |
| 92.2 | A | 0.0979 -0.0229 0.0365 | 0.060 | 0.003 | 0.008 | -0.005 | 0.022 | -0.014 | 0.024 |
| 94.1 | A | 0.0309 0.0498 0.0264 | 0.006 | 0.015 | 0.004 | 0.008 | 0.005 | 0.009 | 0.008 |
| 95.8 | A | 0.0980 0.0520 0.0103 | 0.055 | 0.016 | 0.001 | 0.003 | 0.006 | 0.029 | 0.024 |
| 101.4 | A | -0.1452 -0.0838 0.0035 | 0.108 | 0.036 | 0.000 | -0.002 | -0.003 | 0.063 | 0.048 |
| 104.3 | A | -0.0253 0.0775 0.0766 | 0.003 | 0.029 | 0.029 | 0.029 | -0.009 | -0.010 | 0.020 |
| 105.6 | A | 0.0237 0.0116 -0.0140 | 0.003 | 0.001 | 0.001 | -0.001 | -0.002 | 0.001 | 0.001 |
| 107.9 | A | -0.0417 -0.1304 -0.0088 | 0.008 | 0.077 | 0.000 | 0.005 | 0.002 | 0.025 | 0.029 |
| 110.1 | A | 0.1246 0.1246 -0.0795 | 0.068 | 0.068 | 0.028 | -0.043 | -0.043 | 0.068 | 0.054 |
| 114.5 | A | -0.0453 0.1088 -0.0054 | 0.008 | 0.048 | 0.000 | -0.002 | 0.001 | -0.020 | 0.019 |
| 116.1 | A | 0.0855 0.0749 0.0155 | 0.029 | 0.022 | 0.001 | 0.005 | 0.005 | 0.025 | 0.017 |
| 119.0 | A | -0.0211 -0.0321 -0.0807 | 0.002 | 0.004 | 0.024 | 0.010 | 0.006 | 0.003 | 0.010 |
| 120.4 | A | 0.1479 -0.0130 0.0302 | 0.080 | 0.001 | 0.003 | -0.001 | 0.016 | -0.007 | 0.028 |
| 122.7 | A | 0.0021 -0.0322 0.0375 | 0.000 | 0.004 | 0.005 | -0.004 | 0.000 | 0.000 | 0.003 |
| 126.0 | A | 0.2187 -0.0246 -0.0028 | 0.160 | 0.002 | 0.000 | 0.000 | -0.002 | -0.018 | 0.054 |
| 131.2 | A | -0.0679 -0.0902 -0.0178 | 0.014 | 0.025 | 0.001 | 0.005 | 0.004 | 0.019 | 0.013 |
| 135.9 | A | -0.1066 0.0726 -0.0240 | 0.033 | 0.015 | 0.002 | -0.005 | 0.007 | -0.022 | 0.016 |
| 137.1 | A | 0.0522 0.0382 0.0191 | 0.008 | 0.004 | 0.001 | 0.002 | 0.003 | 0.006 | 0.004 |
| 141.4 | A | -0.0137 -0.0044 -0.0026 | 0.001 | 0.000 | 0.000 | 0.000 | 0.000 | 0.000 | 0.000 |
| 146.6 | A | 0.0392 -0.0170 -0.0817 | 0.004 | 0.001 | 0.016 | 0.003 | -0.008 | -0.002 | 0.007 |
| 147.6 | A | -0.0097 0.0661 0.1300 | 0.000 | 0.011 | 0.041 | 0.021 | -0.003 | -0.002 | 0.017 |
| 150.7 | A | 0.0561 -0.0475 0.0403 | 0.007 | 0.005 | 0.004 | -0.004 | 0.005 | -0.006 | 0.005 |
| 152.2 | A | -0.0750 -0.0491 0.0707 | 0.013 | 0.006 | 0.011 | -0.008 | -0.012 | 0.008 | 0.010 |
| 156.8 | A | -0.0756 -0.0313 0.0077 | 0.012 | 0.002 | 0.000 | -0.001 | -0.001 | 0.005 | 0.005 |
| 158.6 | A | 0.0573 0.0007 0.0176 | 0.007 | 0.000 | 0.001 | 0.000 | 0.002 | 0.000 | 0.003 |
| 163.5 | A | -0.2324 -0.0783 0.0446 | 0.107 | 0.012 | 0.004 | -0.007 | -0.021 | 0.036 | 0.041 |
| 176.3 | A | -0.0523 0.0360 0.0320 | 0.005 | 0.002 | 0.002 | 0.002 | -0.003 | -0.003 | 0.003 |
| 177.3 | A | 0.0304 0.0012 0.0591 | 0.002 | 0.000 | 0.006 | 0.000 | 0.003 | 0.000 | 0.002 |
| 187.1 | A | 0.2292 0.0455 -0.1117 | 0.079 | 0.003 | 0.019 | -0.008 | -0.039 | 0.016 | 0.034 |
| 189.1 | A | -0.1131 -0.2622 0.0665 | 0.019 | 0.102 | 0.007 | -0.026 | -0.011 | 0.044 | 0.042 |
| 197.4 | A | -0.1589 -0.0631 0.0380 | 0.034 | 0.005 | 0.002 | -0.003 | -0.008 | 0.014 | 0.014 |
| 200.9 | A | 0.0406 -0.0695 -0.1576 | 0.002 | 0.006 | 0.033 | 0.014 | -0.008 | -0.004 | 0.014 |
| 202.9 | A | 0.2268 0.1509 0.0369 | 0.066 | 0.029 | 0.002 | 0.007 | 0.011 | 0.044 | 0.032 |
| 208.0 | A | -0.0762 -0.1062 0.3246 | 0.007 | 0.014 | 0.129 | -0.042 | -0.030 | 0.010 | 0.050 |
| 210.0 | A | -0.0466 -0.0333 -0.0777 | 0.003 | 0.001 | 0.007 | 0.003 | 0.004 | 0.002 | 0.004 |
| 214.6 | A | -0.2844 -0.0924 0.3823 | 0.093 | 0.010 | 0.168 | -0.041 | -0.125 | 0.030 | 0.090 |
| 215.0 | A | -0.0469 0.1889 -0.0524 | 0.003 | 0.041 | 0.003 | -0.011 | 0.003 | -0.010 | 0.016 |
| 222.0 | A | -0.0526 0.1576 0.0741 | 0.003 | 0.027 | 0.006 | 0.013 | -0.004 | -0.009 | 0.012 |
| 224.1 | A | 0.1387 0.2626 -0.0576 | 0.020 | 0.073 | 0.003 | -0.016 | -0.008 | 0.038 | 0.032 |
| 224.7 | A | -0.2184 -0.1551 -0.0484 | 0.050 | 0.025 | 0.002 | 0.008 | 0.011 | 0.036 | 0.026 |
| 227.6 | A | -0.1309 0.1107 -0.0275 | 0.018 | 0.013 | 0.001 | -0.003 | 0.004 | -0.015 | 0.010 |
| 231.0 | A | 0.2294 0.0055 -0.0858 | 0.052 | 0.000 | 0.007 | 0.000 | -0.020 | 0.001 | 0.020 |
| 232.5 | A | -0.0370 0.2888 -0.2644 | 0.001 | 0.082 | 0.069 | -0.075 | 0.010 | -0.010 | 0.051 |
| 235.2 | A | 0.0143 -0.0303 0.0147 | 0.000 | 0.001 | 0.000 | 0.000 | 0.000 | 0.000 | 0.000 |
| 236.4 | A | -0.0602 -0.0405 -0.3357 | 0.003 | 0.002 | 0.107 | 0.013 | 0.019 | 0.002 | 0.037 |
| 242.1 | A | 0.0192 -0.2414 0.0710 | 0.000 | 0.053 | 0.005 | -0.015 | 0.001 | -0.004 | 0.019 |
| 243.6 | A | 0.2035 0.0761 -0.0979 | 0.037 | 0.005 | 0.009 | -0.007 | -0.018 | 0.014 | 0.017 |
| 252.2 | A | -0.1826 0.0369 -0.0703 | 0.028 | 0.001 | 0.004 | -0.002 | 0.011 | -0.006 | 0.011 |
| 257.0 | A | -0.0859 -0.0151 0.1802 | 0.006 | 0.000 | 0.026 | -0.002 | -0.012 | 0.001 | 0.011 |
| 258.5 | A | -0.0517 0.1220 -0.3821 | 0.002 | 0.012 | 0.116 | -0.037 | 0.016 | -0.005 | 0.043 |
| 262.8 | A | 0.3054 -0.1455 0.0793 | 0.072 | 0.016 | 0.005 | -0.009 | 0.019 | -0.034 | 0.031 |
| 265.1 | A | 0.0199 -0.1241 -0.1601 | 0.000 | 0.012 | 0.019 | 0.015 | -0.002 | -0.002 | 0.010 |
| 269.1 | A | 0.1059 -0.0866 -0.1057 | 0.008 | 0.005 | 0.008 | 0.007 | -0.008 | -0.007 | 0.007 |
| 270.0 | A | -0.0572 0.1968 -0.3027 | 0.002 | 0.028 | 0.067 | -0.043 | 0.013 | -0.008 | 0.032 |
| 271.7 | A | -0.0721 0.1730 -0.2870 | 0.004 | 0.021 | 0.059 | -0.036 | 0.015 | -0.009 | 0.028 |
| 276.4 | A | -0.2563 0.3567 0.2561 | 0.046 | 0.088 | 0.045 | 0.063 | -0.045 | -0.063 | 0.060 |
| 278.1 | A | -0.0771 0.1133 -0.1928 | 0.004 | 0.009 | 0.025 | -0.015 | 0.010 | -0.006 | 0.013 |
| 280.7 | A | 0.0289 0.0551 -0.1134 | 0.001 | 0.002 | 0.009 | -0.004 | -0.002 | 0.001 | 0.004 |
| 282.9 | A | -0.1461 -0.1283 -0.0254 | 0.014 | 0.011 | 0.000 | 0.002 | 0.002 | 0.012 | 0.008 |
| 285.5 | A | -0.1391 0.0921 0.1427 | 0.013 | 0.006 | 0.013 | 0.009 | -0.013 | -0.008 | 0.010 |
| 285.7 | A | -0.0978 -0.2085 -0.1944 | 0.006 | 0.028 | 0.025 | 0.026 | 0.012 | 0.013 | 0.020 |
| 289.4 | A | 0.1005 0.0529 0.1303 | 0.006 | 0.002 | 0.011 | 0.004 | 0.008 | 0.003 | 0.006 |
| 295.5 | A | -0.3077 -0.0773 0.0283 | 0.057 | 0.004 | 0.000 | -0.001 | -0.005 | 0.014 | 0.021 |
| 303.2 | A | -0.3906 -0.3632 0.1423 | 0.088 | 0.076 | 0.012 | -0.030 | -0.032 | 0.082 | 0.059 |
| 311.8 | A | -0.1078 0.2846 0.1270 | 0.006 | 0.044 | 0.009 | 0.020 | -0.007 | -0.017 | 0.020 |
| 314.0 | A | 0.1508 -0.1287 -0.2418 | 0.012 | 0.009 | 0.031 | 0.017 | -0.020 | -0.010 | 0.018 |
| 330.5 | A | 0.0684 0.0874 -0.0481 | 0.002 | 0.004 | 0.001 | -0.002 | -0.002 | 0.003 | 0.002 |
| 340.9 | A | 0.0764 0.0131 0.0404 | 0.003 | 0.000 | 0.001 | 0.000 | 0.001 | 0.000 | 0.001 |
| 357.6 | A | -0.2863 -0.3700 0.0427 | 0.034 | 0.057 | 0.001 | -0.007 | -0.005 | 0.044 | 0.030 |
| 358.7 | A | -0.0647 -0.0670 -0.0384 | 0.002 | 0.002 | 0.001 | 0.001 | 0.001 | 0.002 | 0.001 |
| 364.8 | A | 0.1390 -0.0257 0.0244 | 0.008 | 0.000 | 0.000 | 0.000 | 0.001 | -0.001 | 0.003 |
| 373.2 | A | 0.0354 -0.0614 -0.0529 | 0.000 | 0.001 | 0.001 | 0.001 | -0.001 | -0.001 | 0.001 |
| 384.6 | A | 0.0837 0.1316 -0.0548 | 0.003 | 0.006 | 0.001 | -0.003 | -0.002 | 0.004 | 0.003 |
| 392.3 | A | 0.1297 -0.0100 0.0095 | 0.006 | 0.000 | 0.000 | 0.000 | 0.000 | 0.000 | 0.002 |
| 430.6 | A | -0.0352 0.0409 0.0149 | 0.000 | 0.000 | 0.000 | 0.000 | 0.000 | 0.000 | 0.000 |
| 444.2 | A | -0.0609 -0.1254 -0.2325 | 0.001 | 0.004 | 0.015 | 0.008 | 0.004 | 0.002 | 0.007 |
| 458.3 | A | 0.0213 -0.0601 -0.0496 | 0.000 | 0.001 | 0.001 | 0.001 | 0.000 | 0.000 | 0.001 |
| 459.2 | A | -0.0057 0.0673 -0.3032 | 0.000 | 0.001 | 0.023 | -0.005 | 0.000 | 0.000 | 0.008 |
| 465.7 | A | 0.0853 -0.1180 -0.0539 | 0.002 | 0.003 | 0.001 | 0.002 | -0.001 | -0.002 | 0.002 |
| 500.7 | A | 0.0404 -0.1177 -0.1112 | 0.000 | 0.003 | 0.003 | 0.003 | -0.001 | -0.001 | 0.002 |
| 506.3 | A | -0.0115 0.1155 -0.0274 | 0.000 | 0.003 | 0.000 | -0.001 | 0.000 | 0.000 | 0.001 |
| 514.0 | A | -0.0332 0.0821 -0.1032 | 0.000 | 0.001 | 0.002 | -0.002 | 0.001 | -0.001 | 0.001 |
| 517.0 | A | 0.0168 -0.1896 -0.0832 | 0.000 | 0.007 | 0.001 | 0.003 | 0.000 | -0.001 | 0.003 |
| 519.7 | A | -0.0056 -0.0504 -0.0082 | 0.000 | 0.000 | 0.000 | 0.000 | 0.000 | 0.000 | 0.000 |
| 530.1 | A | -0.1386 0.0610 -0.0415 | 0.004 | 0.001 | 0.000 | 0.000 | 0.001 | -0.002 | 0.002 |

With ε∞, the static permittivity is:

```
 7.779   0.526  -0.947
 0.526   7.879  -0.042
-0.947  -0.042   7.455
```

Its principal values are 6.58, 7.74 and 8.79, with a mean of 7.70, of which the lattice gives 25%. It is the value at fixed cell shape, harmonic and at 0 K.

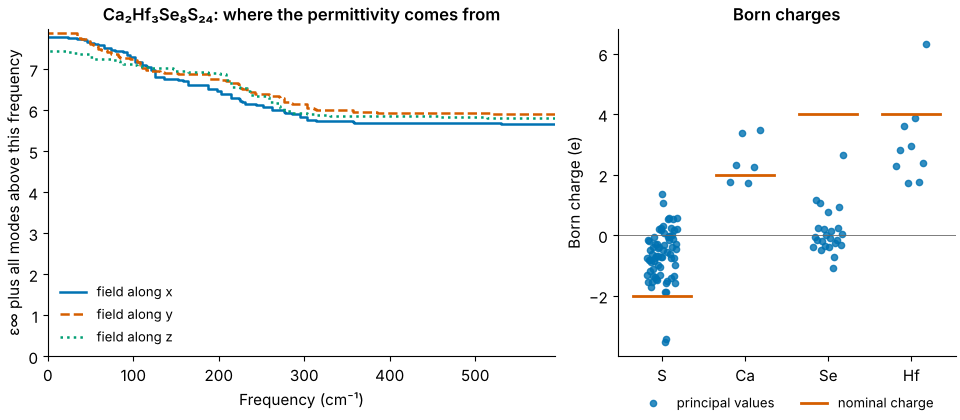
Left: the diagonal entries of the permittivity of polymorph S2 of Ca2Hf3Se8S24, as ε∞ plus what each real polar mode adds, summed from the highest mode down, so that they reach the static values at zero frequency. Right: the three principal values of the Born charge of each site, by element.

## Longitudinal modes

A long longitudinal wave of polarisation carries its own field, which stiffens it. For a wave along the unit vector q, the dynamical matrix gains 4π(e²/4πε₀) (q·p)(q·p)′/(V q·ε∞·q) between any two polar modes. The table has the polar modes' frequencies in cm⁻¹, in order, without that field and for waves along each axis. A row needn't be one mode throughout, since the field mixes them.

| No field | q along x | q along y | q along z |
| --- | --- | --- | --- |
| 23.4 | 23.5 | 23.4 | 23.5 |
| 28.7 | 28.7 | 28.7 | 28.7 |
| 34.6 | 34.7 | 34.9 | 34.7 |
| 38.9 | 38.9 | 38.9 | 38.9 |
| 42.7 | 42.8 | 42.8 | 42.7 |
| 45.5 | 45.6 | 45.5 | 45.5 |
| 46.6 | 46.6 | 46.7 | 46.6 |
| 49.4 | 49.5 | 49.6 | 49.6 |
| 53.1 | 53.2 | 53.3 | 53.2 |
| 54.6 | 54.6 | 54.6 | 54.7 |
| 57.2 | 57.2 | 57.2 | 57.2 |
| 58.7 | 58.8 | 58.9 | 58.7 |
| 61.9 | 61.9 | 62.0 | 61.9 |
| 66.0 | 66.3 | 66.0 | 66.0 |
| 69.4 | 69.4 | 69.6 | 69.4 |
| 70.8 | 70.8 | 70.8 | 70.8 |
| 73.6 | 73.7 | 73.6 | 73.6 |
| 74.5 | 74.5 | 74.7 | 74.6 |
| 77.0 | 77.0 | 77.0 | 77.0 |
| 78.6 | 78.7 | 78.7 | 78.6 |
| 82.1 | 82.1 | 82.3 | 82.1 |
| 83.7 | 83.7 | 83.9 | 83.8 |
| 84.4 | 84.4 | 84.5 | 84.8 |
| 88.3 | 88.5 | 88.3 | 88.4 |
| 92.2 | 92.5 | 92.2 | 92.3 |
| 94.1 | 94.1 | 94.2 | 94.1 |
| 95.8 | 96.1 | 95.9 | 95.8 |
| 101.4 | 102.1 | 101.7 | 101.4 |
| 104.3 | 104.3 | 104.4 | 104.5 |
| 105.6 | 105.6 | 105.6 | 105.6 |
| 107.9 | 107.9 | 108.4 | 107.9 |
| 110.1 | 110.6 | 110.8 | 110.4 |
| 114.5 | 114.5 | 114.9 | 114.5 |
| 116.1 | 116.3 | 116.4 | 116.2 |
| 119.0 | 119.0 | 119.1 | 119.2 |
| 120.4 | 121.0 | 120.4 | 120.4 |
| 122.7 | 122.7 | 122.7 | 122.7 |
| 126.0 | 127.5 | 126.0 | 126.0 |
| 131.2 | 131.3 | 131.4 | 131.2 |
| 135.9 | 136.3 | 136.1 | 135.9 |
| 137.1 | 137.2 | 137.1 | 137.1 |
| 141.4 | 141.4 | 141.4 | 141.4 |
| 146.6 | 146.6 | 146.6 | 146.7 |
| 147.6 | 147.6 | 147.7 | 148.1 |
| 150.7 | 150.8 | 150.8 | 150.7 |
| 152.2 | 152.4 | 152.3 | 152.3 |
| 156.8 | 157.0 | 156.9 | 156.8 |
| 158.6 | 158.7 | 158.6 | 158.6 |
| 163.5 | 164.8 | 163.7 | 163.6 |
| 176.3 | 176.4 | 176.4 | 176.4 |
| 177.3 | 177.3 | 177.3 | 177.4 |
| 187.1 | 187.9 | 187.1 | 187.3 |
| 189.1 | 189.5 | 190.3 | 189.2 |
| 197.4 | 197.8 | 197.4 | 197.4 |
| 200.9 | 200.9 | 201.0 | 201.2 |
| 202.9 | 203.9 | 203.3 | 202.9 |
| 208.0 | 208.1 | 208.2 | 209.1 |
| 210.0 | 210.0 | 210.0 | 210.1 |
| 214.6 | 215.0 | 214.6 | 215.0 |
| 215.0 | 216.1 | 215.6 | 217.2 |
| 222.0 | 222.0 | 222.2 | 222.1 |
| 224.1 | 224.2 | 224.5 | 224.1 |
| 224.7 | 225.7 | 225.7 | 224.8 |
| 227.6 | 228.0 | 227.9 | 227.6 |
| 231.0 | 232.2 | 231.0 | 231.1 |
| 232.5 | 232.6 | 234.1 | 233.3 |
| 235.2 | 235.2 | 235.3 | 235.2 |
| 236.4 | 236.5 | 236.5 | 238.6 |
| 242.1 | 242.1 | 243.1 | 242.2 |
| 243.6 | 244.4 | 244.0 | 243.9 |
| 252.2 | 252.8 | 252.2 | 252.3 |
| 257.0 | 257.1 | 257.0 | 257.2 |
| 258.5 | 258.6 | 258.8 | 260.6 |
| 262.8 | 264.4 | 263.1 | 262.9 |
| 265.1 | 265.1 | 265.3 | 265.5 |
| 269.1 | 269.3 | 269.1 | 269.1 |
| 270.0 | 270.0 | 270.4 | 270.7 |
| 271.7 | 271.8 | 272.1 | 273.5 |
| 276.4 | 277.4 | 277.7 | 277.3 |
| 278.1 | 278.3 | 279.0 | 279.6 |
| 280.7 | 280.7 | 280.8 | 281.4 |
| 282.9 | 283.2 | 283.2 | 282.9 |
| 285.5 | 285.6 | 285.5 | 285.6 |
| 285.7 | 286.1 | 286.9 | 287.3 |
| 289.4 | 289.6 | 289.5 | 290.2 |
| 295.5 | 296.8 | 295.6 | 295.5 |
| 303.2 | 306.4 | 305.2 | 303.6 |
| 311.8 | 312.1 | 313.1 | 312.0 |
| 314.0 | 314.7 | 314.8 | 315.4 |
| 330.5 | 330.6 | 330.6 | 330.5 |
| 340.9 | 341.0 | 340.9 | 340.9 |
| 357.6 | 358.5 | 358.7 | 357.6 |
| 358.7 | 359.1 | 359.7 | 358.8 |
| 364.8 | 365.2 | 364.8 | 364.8 |
| 373.2 | 373.2 | 373.2 | 373.2 |
| 384.6 | 384.7 | 384.8 | 384.6 |
| 392.3 | 392.5 | 392.3 | 392.3 |
| 430.6 | 430.6 | 430.7 | 430.6 |
| 444.2 | 444.3 | 444.4 | 444.8 |
| 458.3 | 458.3 | 458.3 | 458.3 |
| 459.2 | 459.2 | 459.2 | 460.2 |
| 465.7 | 465.8 | 465.8 | 465.7 |
| 500.7 | 500.7 | 500.8 | 500.8 |
| 506.3 | 506.3 | 506.4 | 506.3 |
| 514.0 | 514.0 | 514.1 | 514.1 |
| 517.0 | 517.1 | 517.4 | 517.1 |
| 519.7 | 519.7 | 519.7 | 519.7 |
| 530.1 | 530.3 | 530.1 | 530.1 |

The Lyddane–Sachs–Teller relation checks the bookkeeping: the product of the squared frequencies with the field, over that without it, has to equal ε(0)/ε∞ along q. Along x the product is 1.370, and 7.779/5.676 = 1.370. Along y the product is 1.332, and 7.879/5.917 = 1.332. Along z the product is 1.280, and 7.455/5.822 = 1.280.

Over all directions the highest polar vibration reaches 530 cm⁻¹, against 530 without the field.

## Error bars

The mean of ε∞ is 5.80 ± 0.01. Worked out again, it changes by 0.005 with ε∞ raised by the program's estimate of its error.

The mean static permittivity is 7.70 ± 0.01. Worked out again, it changes by 0.003 with every frequency raised by 0.03%, as the tests moved the first frozen mode, with its noise added in quadrature; by 0.005 with the Born charges raised by the program's estimate of their error; by 0.005 with ε∞ raised by the program's estimate of its error. In quadrature those give 0.007.

The error bars are numerical, and rounded up. They leave out the functional's own error, which is usually the larger, and all effects of temperature.

```
Our DFT code, r²SCAN, ε∞ and the Born charges: 37 atoms (P1 at rest), 3×3×2 k-points, 500 eV, 10 s on one NVIDIA H100 GPU
```

## Limits

The static value is harmonic, at 0 K and fixed cell shape, and leaves out any conduction by ions or electrons. The gap in r²SCAN is 1.42 eV. Such functionals usually make gaps too narrow, which makes ε∞ too high.
